# Ion migration: La2Cr5O18, polymorph S2

The nominal charges in La2Cr5O18 are La +3, Cr +6 and O -2.

Barriers to a vacancy's hops by the climbing-image nudged elastic band, in a learned interatomic potential that is given the cell's charge. It asks whether any ion moves easily enough to conduct. Only single vacancies are followed. Interstitials, the cost of making a vacancy, its trapping by dopants, grain boundaries and electronic conduction are left out, and the nuclei are classical. No run with vacancies was made. No barrier was checked in DFT.

## The cell

The hops below are between the numbered atoms of the cell as the potential relaxed it.

Relaxed again in the learned potential, the cell has 25 atoms, with a = 5.154, b = 8.954 and c = 8.954 Å, α = 88.3°, β = 105.9° and γ = 105.9°. Its volume is 15.271 Å³ per atom, 1.1% more than in r²SCAN+rVV10. This is the smallest cell with its shortest edges, and all directions below refer to it.

| Atom | Element | x | y | z |
| --- | --- | --- | --- | --- |
| 1 | O | 0.4666 | 0.7051 | 0.4509 |
| 2 | O | 0.8892 | 0.0471 | 0.3194 |
| 3 | O | 0.7277 | 0.2681 | 0.4946 |
| 4 | O | 0.8552 | 0.9390 | 0.6295 |
| 5 | O | 0.8552 | 0.6295 | 0.9390 |
| 6 | O | 0.8892 | 0.3194 | 0.0471 |
| 7 | O | 0.5111 | 0.8134 | 0.1374 |
| 8 | O | 0.4652 | 0.1954 | 0.1954 |
| 9 | O | 0.3320 | 0.9544 | 0.5263 |
| 10 | O | 0.0430 | 0.2337 | 0.8129 |
| 11 | O | 0.3320 | 0.5263 | 0.9544 |
| 12 | O | 0.0430 | 0.8129 | 0.2337 |
| 13 | O | 0.7277 | 0.4946 | 0.2681 |
| 14 | O | 0.4456 | 0.7498 | 0.7498 |
| 15 | O | 0.4666 | 0.4509 | 0.7051 |
| 16 | O | 0.5111 | 0.1374 | 0.8134 |
| 17 | O | 0.8973 | 0.0131 | 0.0131 |
| 18 | O | 0.2625 | 0.3577 | 0.3577 |
| 19 | Cr | 0.5278 | 0.5844 | 0.8395 |
| 20 | Cr | 0.8333 | 0.1802 | 0.9211 |
| 21 | Cr | 0.5278 | 0.8395 | 0.5844 |
| 22 | Cr | 0.8333 | 0.9211 | 0.1802 |
| 23 | Cr | 0.5581 | 0.3281 | 0.3281 |
| 24 | La | 0.1753 | 0.1895 | 0.5753 |
| 25 | La | 0.1753 | 0.5753 | 0.1895 |

## Hops of an O vacancy

Taking out one O ion leaves a cell of charge +2, by the nominal charges, and that was given to the potential. The box was 3×2×2 cells, with 300 sites and a width of 14.3 Å. All energies are differences at one charge. In Cm the cell's 18 O sites are of 11 kinds, with 245 distinct hops of up to 6.5 Å. The shortest, and any others needed to join the sites, were calculated, 46 in all. A longer hop, or a way through another element's sites, can be easier, so the barriers below are upper bounds in that respect.

For each hop both ends were relaxed, and a band of seven images between them was relaxed with its highest image climbing to the saddle, until no nudged force was over 0.03 eV/Å. Each band follows, with the moving ion's fractional coordinates. Energies are measured from the lowest point of all the bands, which is the vacancy's lowest form and can lie between two sites. A band can settle on a ridge or fail to converge, so those that failed, and those within 0.25 eV of the highest crossing, were tried twice more from other starts. The lowest is kept.

In hop 8 the ends merged: once they were relaxed, no atom differed by 0.5 Å between them. There is then no real hop, since the two sites share one split vacancy, and such a pair counts as joined.

Hop 1 takes the ion from the site of atom 12 in cell [1 −1 0] to that of atom 2. At the highest image its neighbours are Cr at 1.57, O at 2.57, O at 2.63, O at 2.63, O at 2.79, O at 2.91 Å. The tries that converged had saddles at 1.687, 1.684 and 1.639 eV.

| Path (Å) | x | y | z | Energy (eV) |
| --- | --- | --- | --- | --- |
| 0.00 | 0.905 | -0.139 | 0.278 | 0.498 |
| 0.71 | 0.909 | -0.135 | 0.282 | 0.504 |
| 1.42 | 0.899 | -0.112 | 0.298 | 0.575 |
| 2.13 | 0.908 | -0.131 | 0.292 | 0.873 |
| 2.83 | 0.905 | -0.137 | 0.302 | 1.639 |
| 3.94 | 0.944 | -0.144 | 0.296 | 0.620 |
| 5.05 | 1.000 | -0.167 | 0.275 | 0.256 |
| 6.17 | 1.033 | -0.160 | 0.268 | 0.214 |
| 7.28 | 0.995 | -0.088 | 0.289 | 0.449 |

Hop 2 takes the ion from the site of atom 16 in cell [−1 0 0] to that of atom 10. At the highest image its neighbours are Cr at 1.61, O at 2.49, O at 2.57, O at 2.67, La at 2.67, O at 2.77 Å. The tries that converged had saddles at 0.940, 0.936 and 0.936 eV.

| Path (Å) | x | y | z | Energy (eV) |
| --- | --- | --- | --- | --- |
| 0.00 | -0.512 | 0.108 | 0.818 | 0.449 |
| 0.74 | -0.482 | 0.116 | 0.818 | 0.487 |
| 1.50 | -0.452 | 0.121 | 0.815 | 0.670 |
| 2.27 | -0.396 | 0.135 | 0.804 | 0.936 |
| 3.46 | -0.298 | 0.166 | 0.785 | 0.326 |
| 4.67 | -0.194 | 0.189 | 0.771 | 0.235 |
| 5.86 | -0.081 | 0.217 | 0.786 | 0.420 |
| 7.04 | -0.003 | 0.233 | 0.808 | 0.203 |
| 8.21 | 0.040 | 0.227 | 0.820 | 0.000 |

Hop 5 takes the ion from the site of atom 8 in cell [0 0 0] to that of atom 3. At the highest image its neighbours are Cr at 1.58, O at 2.50, O at 2.69, O at 2.77, O at 3.08, O at 3.08 Å.

| Path (Å) | x | y | z | Energy (eV) |
| --- | --- | --- | --- | --- |
| 0.00 | 0.372 | 0.181 | 0.129 | 0.817 |
| 1.12 | 0.384 | 0.187 | 0.125 | 0.937 |
| 2.25 | 0.410 | 0.180 | 0.145 | 1.710 |
| 3.37 | 0.461 | 0.175 | 0.191 | 2.809 |
| 4.48 | 0.551 | 0.187 | 0.284 | 2.920 |
| 5.74 | 0.684 | 0.214 | 0.405 | 2.228 |
| 7.00 | 0.712 | 0.256 | 0.484 | 1.713 |
| 8.24 | 0.736 | 0.279 | 0.513 | 0.983 |
| 9.48 | 0.763 | 0.297 | 0.532 | 0.501 |

Hop 6 takes the ion from the site of atom 15 in cell [0 0 0] to that of atom 5. At the highest image its neighbours are Cr at 1.59, O at 2.52, O at 2.58, O at 2.64, O at 2.80, La at 2.81 Å. The tries that converged had saddles at 1.716, 1.714 and 1.251 eV.

| Path (Å) | x | y | z | Energy (eV) |
| --- | --- | --- | --- | --- |
| 0.00 | 0.394 | 0.430 | 0.691 | 0.371 |
| 1.78 | 0.442 | 0.434 | 0.710 | 0.638 |
| 3.57 | 0.524 | 0.452 | 0.723 | 0.552 |
| 5.36 | 0.612 | 0.488 | 0.772 | 0.460 |
| 7.16 | 0.770 | 0.546 | 0.842 | 0.656 |
| 8.95 | 0.887 | 0.651 | 0.920 | 1.251 |
| 9.62 | 0.873 | 0.663 | 0.939 | 0.709 |
| 10.30 | 0.856 | 0.660 | 0.961 | 0.244 |
| 10.97 | 0.845 | 0.654 | 0.963 | 0.224 |

Hop 7 takes the ion from the site of atom 18 in cell [0 0 0] to that of atom 8. At the highest image its neighbours are Cr at 1.57, O at 2.60, O at 2.60, O at 2.72, O at 2.80, O at 2.80 Å. The tries that converged had saddles at 0.993, 0.996 and 0.994 eV.

| Path (Å) | x | y | z | Energy (eV) |
| --- | --- | --- | --- | --- |
| 0.00 | 0.293 | 0.286 | 0.326 | 0.503 |
| 0.49 | 0.293 | 0.265 | 0.317 | 0.537 |
| 0.98 | 0.296 | 0.241 | 0.306 | 0.614 |
| 1.49 | 0.303 | 0.210 | 0.288 | 0.725 |
| 2.00 | 0.318 | 0.190 | 0.256 | 0.860 |
| 2.52 | 0.338 | 0.181 | 0.220 | 0.929 |
| 3.05 | 0.362 | 0.178 | 0.191 | 0.938 |
| 3.57 | 0.378 | 0.175 | 0.181 | 0.978 |
| 4.08 | 0.388 | 0.175 | 0.175 | 0.993 |

Hop 9 takes the ion from the site of atom 18 in cell [0 0 0] to that of atom 3. At the highest image its neighbours are Cr at 1.67, O at 2.59, O at 2.60, La at 2.63, O at 2.63, O at 2.97 Å. The tries that converged had saddles at 0.994, 0.993 and 0.995 eV.

| Path (Å) | x | y | z | Energy (eV) |
| --- | --- | --- | --- | --- |
| 0.00 | 0.359 | 0.276 | 0.375 | 0.885 |
| 0.61 | 0.393 | 0.257 | 0.391 | 0.885 |
| 1.23 | 0.447 | 0.245 | 0.414 | 0.854 |
| 1.86 | 0.505 | 0.238 | 0.439 | 0.812 |
| 2.50 | 0.564 | 0.234 | 0.462 | 0.798 |
| 3.12 | 0.600 | 0.236 | 0.468 | 0.851 |
| 3.74 | 0.630 | 0.239 | 0.467 | 0.914 |
| 4.35 | 0.661 | 0.243 | 0.469 | 0.962 |
| 4.95 | 0.697 | 0.249 | 0.459 | 0.993 |

Hop 10 takes the ion from the site of atom 17 in cell [−1 1 0] to that of atom 12. At the highest image its neighbours are Cr at 1.58, O at 2.50, O at 2.51, O at 2.58, O at 2.61, O at 2.62 Å.

| Path (Å) | x | y | z | Energy (eV) |
| --- | --- | --- | --- | --- |
| 0.00 | -0.097 | 1.018 | 0.002 | 0.454 |
| 1.56 | -0.078 | 1.008 | 0.022 | 0.330 |
| 3.11 | -0.084 | 0.985 | 0.021 | 1.352 |
| 4.64 | -0.050 | 0.917 | 0.049 | 3.062 |
| 6.61 | 0.024 | 0.830 | 0.148 | 1.862 |
| 8.60 | 0.026 | 0.828 | 0.167 | 0.631 |
| 10.59 | 0.064 | 0.834 | 0.222 | 0.103 |
| 12.60 | 0.106 | 0.835 | 0.255 | 1.267 |
| 14.60 | 0.066 | 0.825 | 0.245 | 0.861 |

Hop 12 takes the ion from the site of atom 17 in cell [0 1 0] to that of atom 7. At the highest image its neighbours are Cr at 1.60, Cr at 2.50, O at 2.59, O at 2.65, O at 2.65, O at 2.66 Å. The tries that converged had saddles at 1.312, 1.305 and 1.319 eV.

| Path (Å) | x | y | z | Energy (eV) |
| --- | --- | --- | --- | --- |
| 0.00 | 0.851 | 1.000 | 0.009 | 0.000 |
| 0.60 | 0.818 | 0.996 | 0.015 | 0.021 |
| 1.19 | 0.776 | 0.991 | 0.020 | 0.136 |
| 1.78 | 0.735 | 0.983 | 0.024 | 0.442 |
| 2.36 | 0.700 | 0.967 | 0.031 | 0.981 |
| 2.94 | 0.661 | 0.938 | 0.046 | 1.305 |
| 3.53 | 0.618 | 0.901 | 0.066 | 1.144 |
| 4.14 | 0.581 | 0.866 | 0.088 | 0.932 |
| 4.75 | 0.556 | 0.839 | 0.108 | 0.864 |

Hop 13 takes the ion from the site of atom 14 in cell [0 0 0] to that of atom 1. At the highest image its neighbours are Cr at 1.62, La at 2.53, O at 2.75, O at 2.75, O at 2.92, O at 2.99 Å.

| Path (Å) | x | y | z | Energy (eV) |
| --- | --- | --- | --- | --- |
| 0.00 | 0.420 | 0.755 | 0.746 | 0.226 |
| 0.54 | 0.417 | 0.745 | 0.714 | 0.272 |
| 1.09 | 0.419 | 0.733 | 0.679 | 0.424 |
| 1.63 | 0.423 | 0.718 | 0.636 | 0.810 |
| 2.18 | 0.420 | 0.709 | 0.584 | 2.082 |
| 2.72 | 0.415 | 0.705 | 0.536 | 3.342 |
| 3.25 | 0.420 | 0.700 | 0.498 | 3.745 |
| 3.77 | 0.435 | 0.694 | 0.474 | 3.832 |
| 4.27 | 0.461 | 0.695 | 0.454 | 3.847 |

Hop 14 takes the ion from the site of atom 14 in cell [0 0 0] to that of atom 4. At the highest image its neighbours are Cr at 1.61, La at 2.53, O at 2.73, O at 2.75, O at 2.80, O at 2.90 Å.

| Path (Å) | x | y | z | Energy (eV) |
| --- | --- | --- | --- | --- |
| 0.00 | 0.682 | 0.808 | 0.707 | 0.371 |
| 1.25 | 0.718 | 0.830 | 0.700 | 0.746 |
| 2.50 | 0.826 | 0.913 | 0.669 | 1.962 |
| 3.75 | 0.867 | 0.952 | 0.647 | 2.029 |
| 5.01 | 0.862 | 0.941 | 0.654 | 0.017 |
| 6.25 | 0.838 | 0.924 | 0.665 | 0.303 |
| 7.50 | 0.832 | 0.922 | 0.666 | 1.969 |
| 8.75 | 0.856 | 0.934 | 0.655 | 1.997 |
| 10.03 | 0.866 | 0.939 | 0.632 | 3.846 |

Hop 15 takes the ion from the site of atom 12 in cell [0 0 0] to that of atom 7. At the highest image its neighbours are Cr at 1.64, La at 2.50, O at 2.68, O at 2.69, O at 2.73, O at 2.82 Å.

| Path (Å) | x | y | z | Energy (eV) |
| --- | --- | --- | --- | --- |
| 0.00 | 0.104 | 0.827 | 0.221 | 0.002 |
| 0.74 | 0.143 | 0.834 | 0.217 | 0.010 |
| 1.48 | 0.164 | 0.836 | 0.214 | 0.160 |
| 2.22 | 0.172 | 0.837 | 0.212 | 1.444 |
| 2.96 | 0.175 | 0.837 | 0.211 | 2.176 |
| 4.38 | 0.296 | 0.860 | 0.188 | 0.346 |
| 5.79 | 0.312 | 0.846 | 0.170 | 0.664 |
| 7.21 | 0.396 | 0.844 | 0.158 | 0.615 |
| 8.66 | 0.474 | 0.825 | 0.152 | 0.447 |

Hop 16 takes the ion from the site of atom 11 in cell [0 0 0] to that of atom 10. At the highest image its neighbours are Cr at 1.65, O at 2.54, La at 2.61, O at 2.63, O at 2.67, Cr at 2.78 Å.

| Path (Å) | x | y | z | Energy (eV) |
| --- | --- | --- | --- | --- |
| 0.00 | 0.367 | 0.548 | 0.966 | 0.447 |
| 2.80 | 0.264 | 0.426 | 0.787 | 0.875 |
| 5.62 | 0.166 | 0.342 | 0.806 | 0.617 |
| 8.44 | 0.223 | 0.426 | 0.957 | 0.496 |
| 11.29 | 0.125 | 0.288 | 0.846 | 2.030 |
| 12.28 | 0.106 | 0.261 | 0.840 | 1.366 |
| 13.28 | 0.062 | 0.227 | 0.820 | 0.623 |
| 14.27 | 0.039 | 0.218 | 0.806 | 0.413 |
| 15.26 | 0.036 | 0.228 | 0.805 | 0.237 |

Hop 17 takes the ion from the site of atom 17 in cell [0 0 0] to that of atom 2. At the highest image its neighbours are Cr at 1.62, Cr at 2.33, O at 2.51, O at 2.62, O at 2.63, O at 2.68 Å.

| Path (Å) | x | y | z | Energy (eV) |
| --- | --- | --- | --- | --- |
| 0.00 | 0.882 | 0.029 | 0.036 | 0.496 |
| 1.63 | 0.894 | 0.048 | 0.062 | 0.908 |
| 3.26 | 0.879 | 0.060 | 0.116 | 0.883 |
| 4.90 | 0.855 | 0.061 | 0.151 | 0.716 |
| 6.54 | 0.853 | 0.058 | 0.210 | 1.394 |
| 8.18 | 0.860 | 0.047 | 0.311 | 0.568 |
| 9.84 | 0.866 | 0.044 | 0.337 | 0.774 |
| 11.49 | 0.874 | 0.032 | 0.361 | 1.047 |
| 13.14 | 0.855 | 0.018 | 0.359 | 0.858 |

Hop 18 takes the ion from the site of atom 8 in cell [0 0 0] to that of atom 2. At the highest image its neighbours are Cr at 1.69, Cr at 2.27, O at 2.56, O at 2.72, O at 2.72, La at 2.73 Å. The tries that converged had saddles at 1.127, 1.131 and 1.124 eV.

| Path (Å) | x | y | z | Energy (eV) |
| --- | --- | --- | --- | --- |
| 0.00 | 0.684 | 0.121 | 0.277 | 0.504 |
| 0.64 | 0.725 | 0.122 | 0.293 | 0.522 |
| 1.27 | 0.761 | 0.118 | 0.299 | 0.640 |
| 1.91 | 0.789 | 0.108 | 0.302 | 0.930 |
| 2.54 | 0.811 | 0.088 | 0.306 | 1.124 |
| 3.13 | 0.828 | 0.065 | 0.314 | 0.953 |
| 3.73 | 0.848 | 0.046 | 0.325 | 0.692 |
| 4.32 | 0.861 | 0.037 | 0.330 | 0.557 |
| 4.91 | 0.870 | 0.032 | 0.331 | 0.504 |

Hop 19 takes the ion from the site of atom 9 in cell [1 0 0] to that of atom 4. At the highest image its neighbours are Cr at 1.69, Cr at 2.21, O at 2.46, La at 2.58, O at 2.59, O at 2.66 Å. The tries that converged had saddles at 1.017, 1.019 and 1.007 eV.

| Path (Å) | x | y | z | Energy (eV) |
| --- | --- | --- | --- | --- |
| 0.00 | 1.327 | 0.961 | 0.536 | 0.372 |
| 1.62 | 1.212 | 0.932 | 0.579 | 0.679 |
| 3.27 | 1.079 | 0.912 | 0.597 | 0.702 |
| 4.94 | 1.044 | 0.907 | 0.594 | 0.259 |
| 6.62 | 1.018 | 0.916 | 0.612 | 1.007 |
| 7.37 | 0.968 | 0.921 | 0.614 | 0.744 |
| 8.13 | 0.927 | 0.931 | 0.618 | 0.491 |
| 8.89 | 0.899 | 0.936 | 0.622 | 0.308 |
| 9.64 | 0.869 | 0.942 | 0.626 | 0.237 |

Hop 20 takes the ion from the site of atom 11 in cell [1 0 −1] to that of atom 6. At the highest image its neighbours are Cr at 1.72, Cr at 2.41, La at 2.46, O at 2.51, O at 2.69, O at 2.71 Å.

| Path (Å) | x | y | z | Energy (eV) |
| --- | --- | --- | --- | --- |
| 0.00 | 1.338 | 0.522 | -0.029 | 0.498 |
| 1.10 | 1.321 | 0.515 | -0.031 | 0.473 |
| 2.20 | 1.264 | 0.500 | -0.030 | 0.763 |
| 3.30 | 1.194 | 0.466 | -0.031 | 1.398 |
| 5.49 | 1.161 | 0.430 | -0.036 | 0.512 |
| 7.68 | 1.187 | 0.427 | -0.043 | 0.621 |
| 9.89 | 1.171 | 0.430 | -0.026 | 0.726 |
| 12.10 | 1.029 | 0.363 | 0.022 | 0.699 |
| 14.29 | 0.903 | 0.320 | 0.045 | 0.238 |

Hop 21 takes the ion from the site of atom 13 in cell [0 0 0] to that of atom 3. At the highest image its neighbours are Cr at 1.97, O at 2.25, O at 2.44, O at 2.65, O at 2.66, La at 2.70 Å.

| Path (Å) | x | y | z | Energy (eV) |
| --- | --- | --- | --- | --- |
| 0.00 | 0.774 | 0.440 | 0.277 | 0.886 |
| 0.84 | 0.807 | 0.424 | 0.294 | 0.910 |
| 1.68 | 0.824 | 0.405 | 0.305 | 1.125 |
| 2.53 | 0.862 | 0.391 | 0.338 | 2.212 |
| 3.38 | 0.907 | 0.387 | 0.384 | 3.126 |
| 4.28 | 0.859 | 0.338 | 0.390 | 2.121 |
| 5.19 | 0.821 | 0.305 | 0.405 | 1.120 |
| 6.09 | 0.807 | 0.293 | 0.424 | 0.915 |
| 7.00 | 0.774 | 0.277 | 0.440 | 0.884 |

Hop 22 takes the ion from the site of atom 15 in cell [0 0 0] to that of atom 10. At the highest image its neighbours are Cr at 1.64, La at 2.46, O at 2.65, O at 2.66, O at 2.73, O at 2.77 Å.

| Path (Å) | x | y | z | Energy (eV) |
| --- | --- | --- | --- | --- |
| 0.00 | 0.449 | 0.453 | 0.707 | 0.453 |
| 1.55 | 0.311 | 0.418 | 0.731 | 0.690 |
| 3.12 | 0.193 | 0.370 | 0.761 | 1.258 |
| 4.71 | 0.165 | 0.332 | 0.799 | 0.744 |
| 6.31 | 0.176 | 0.329 | 0.812 | 0.980 |
| 7.91 | 0.079 | 0.261 | 0.810 | 2.370 |
| 8.59 | 0.078 | 0.260 | 0.811 | 1.469 |
| 9.26 | 0.065 | 0.249 | 0.808 | 0.288 |
| 9.92 | 0.044 | 0.236 | 0.807 | 0.226 |

Hop 24 takes the ion from the site of atom 18 in cell [1 0 0] to that of atom 2. At the highest image its neighbours are Cr at 1.89, La at 2.38, O at 2.41, Cr at 2.41, O at 2.50, O at 2.62 Å.

| Path (Å) | x | y | z | Energy (eV) |
| --- | --- | --- | --- | --- |
| 0.00 | 1.252 | 0.346 | 0.351 | 0.504 |
| 1.53 | 1.239 | 0.337 | 0.346 | 0.258 |
| 3.06 | 1.235 | 0.334 | 0.340 | 0.292 |
| 4.58 | 1.102 | 0.333 | 0.346 | 2.297 |
| 6.07 | 0.962 | 0.233 | 0.311 | 2.990 |
| 7.15 | 0.940 | 0.181 | 0.310 | 2.309 |
| 8.22 | 0.949 | 0.128 | 0.317 | 1.455 |
| 9.27 | 0.950 | 0.086 | 0.318 | 1.041 |
| 10.32 | 0.931 | 0.066 | 0.314 | 0.995 |

Hop 25 takes the ion from the site of atom 13 in cell [−1 0 0] to that of atom 12. At the highest image its neighbours are Cr at 1.79, Cr at 2.34, La at 2.52, O at 2.75, O at 2.78, O at 2.79 Å.

| Path (Å) | x | y | z | Energy (eV) |
| --- | --- | --- | --- | --- |
| 0.00 | -0.234 | 0.498 | 0.287 | 0.446 |
| 1.48 | -0.257 | 0.500 | 0.271 | 0.199 |
| 2.97 | -0.256 | 0.532 | 0.261 | 0.642 |
| 4.47 | -0.241 | 0.590 | 0.249 | 1.941 |
| 5.98 | -0.181 | 0.647 | 0.232 | 2.600 |
| 6.90 | -0.147 | 0.684 | 0.230 | 2.068 |
| 7.82 | -0.116 | 0.716 | 0.234 | 1.239 |
| 8.74 | -0.088 | 0.745 | 0.237 | 0.922 |
| 9.65 | -0.071 | 0.761 | 0.235 | 0.885 |

Hop 26 takes the ion from the site of atom 10 in cell [1 1 0] to that of atom 4. At the highest image its neighbours are Cr at 1.71, Cr at 2.21, La at 2.43, O at 2.57, O at 2.61, O at 2.66 Å. The tries that converged had saddles at 0.660, 0.659 and 0.659 eV.

| Path (Å) | x | y | z | Energy (eV) |
| --- | --- | --- | --- | --- |
| 0.00 | 1.000 | 1.199 | 0.788 | 0.374 |
| 0.65 | 0.964 | 1.177 | 0.770 | 0.384 |
| 1.29 | 0.921 | 1.141 | 0.744 | 0.464 |
| 1.93 | 0.892 | 1.106 | 0.720 | 0.585 |
| 2.56 | 0.871 | 1.074 | 0.699 | 0.659 |
| 3.71 | 0.882 | 1.029 | 0.688 | 0.580 |
| 4.87 | 0.866 | 0.999 | 0.681 | 0.313 |
| 6.04 | 0.851 | 0.995 | 0.681 | 0.206 |
| 7.21 | 0.862 | 1.028 | 0.696 | 0.448 |

Hop 27 takes the ion from the site of atom 4 in cell [0 −1 0] to that of atom 2. At the highest image its neighbours are Cr at 1.68, Cr at 2.40, O at 2.53, La at 2.56, O at 2.64, O at 2.65 Å. The tries that converged had saddles at 0.985, 0.992 and 0.981 eV.

| Path (Å) | x | y | z | Energy (eV) |
| --- | --- | --- | --- | --- |
| 0.00 | 0.858 | -0.043 | 0.609 | 0.498 |
| 0.57 | 0.849 | -0.036 | 0.588 | 0.508 |
| 1.13 | 0.833 | -0.026 | 0.558 | 0.605 |
| 1.68 | 0.814 | -0.023 | 0.524 | 0.812 |
| 2.23 | 0.796 | -0.024 | 0.486 | 0.981 |
| 2.89 | 0.791 | -0.023 | 0.453 | 0.778 |
| 3.54 | 0.792 | -0.026 | 0.437 | 0.508 |
| 4.20 | 0.791 | -0.032 | 0.427 | 0.384 |
| 4.87 | 0.794 | -0.034 | 0.422 | 0.372 |

Hop 28 takes the ion from the site of atom 17 in cell [−1 0 0] to that of atom 8. At the highest image its neighbours are Cr at 1.84, Cr at 1.86, Cr at 2.41, O at 2.67, O at 2.73, O at 2.75 Å. The tries that converged had saddles at 1.545, 1.538 and 1.544 eV.

| Path (Å) | x | y | z | Energy (eV) |
| --- | --- | --- | --- | --- |
| 0.00 | -0.076 | 0.025 | 0.036 | 0.502 |
| 0.59 | -0.064 | 0.033 | 0.044 | 0.517 |
| 1.18 | -0.042 | 0.044 | 0.055 | 0.610 |
| 1.77 | -0.008 | 0.059 | 0.070 | 0.861 |
| 2.37 | 0.034 | 0.075 | 0.089 | 1.336 |
| 2.95 | 0.071 | 0.090 | 0.106 | 1.538 |
| 3.73 | 0.095 | 0.104 | 0.120 | 1.224 |
| 4.50 | 0.076 | 0.108 | 0.118 | 0.929 |
| 5.28 | 0.058 | 0.111 | 0.111 | 0.857 |

Hop 29 takes the ion from the site of atom 3 in cell [0 0 0] to that of atom 2. At the highest image its neighbours are Cr at 1.68, Cr at 2.24, O at 2.48, O at 2.53, La at 2.55, O at 2.76 Å. The tries that converged had saddles at 1.524, 1.507 and 1.508 eV.

| Path (Å) | x | y | z | Energy (eV) |
| --- | --- | --- | --- | --- |
| 0.00 | 0.779 | 0.305 | 0.524 | 0.498 |
| 1.08 | 0.807 | 0.308 | 0.517 | 0.476 |
| 2.16 | 0.791 | 0.290 | 0.505 | 0.350 |
| 3.25 | 0.764 | 0.274 | 0.494 | 0.105 |
| 4.34 | 0.743 | 0.242 | 0.465 | 0.268 |
| 5.42 | 0.728 | 0.185 | 0.414 | 1.507 |
| 6.37 | 0.735 | 0.157 | 0.374 | 1.135 |
| 7.31 | 0.746 | 0.132 | 0.352 | 0.971 |
| 8.25 | 0.774 | 0.117 | 0.337 | 0.885 |

Hop 30 takes the ion from the site of atom 16 in cell [0 0 0] to that of atom 15. At the highest image its neighbours are La at 2.24, O at 2.70, O at 2.79, O at 2.83, O at 2.89, Cr at 3.03 Å.

| Path (Å) | x | y | z | Energy (eV) |
| --- | --- | --- | --- | --- |
| 0.00 | 0.525 | 0.164 | 0.796 | 0.224 |
| 0.81 | 0.563 | 0.210 | 0.792 | 0.314 |
| 1.63 | 0.608 | 0.264 | 0.792 | 2.191 |
| 2.44 | 0.563 | 0.293 | 0.763 | 3.276 |
| 3.14 | 0.547 | 0.344 | 0.747 | 3.157 |
| 3.85 | 0.511 | 0.395 | 0.747 | 3.119 |
| 4.55 | 0.509 | 0.433 | 0.757 | 1.150 |
| 5.25 | 0.493 | 0.440 | 0.723 | 0.072 |
| 5.95 | 0.478 | 0.448 | 0.706 | 0.002 |

Hop 31 takes the ion from the site of atom 13 in cell [0 0 1] to that of atom 11. At the highest image its neighbours are Cr at 1.70, Cr at 2.47, La at 2.53, O at 2.67, O at 2.68, O at 2.75 Å. The tries that converged had saddles at 1.361, 1.360 and 1.358 eV.

| Path (Å) | x | y | z | Energy (eV) |
| --- | --- | --- | --- | --- |
| 0.00 | 0.726 | 0.496 | 1.263 | 0.237 |
| 1.15 | 0.672 | 0.494 | 1.226 | 0.394 |
| 2.32 | 0.602 | 0.487 | 1.182 | 0.844 |
| 3.49 | 0.525 | 0.489 | 1.126 | 1.294 |
| 4.68 | 0.464 | 0.487 | 1.083 | 0.983 |
| 5.88 | 0.452 | 0.485 | 1.057 | 0.886 |
| 7.07 | 0.441 | 0.500 | 1.032 | 1.358 |
| 8.19 | 0.393 | 0.525 | 0.990 | 0.974 |
| 9.32 | 0.363 | 0.535 | 0.970 | 0.885 |

Hop 32 takes the ion from the site of atom 18 in cell [0 0 0] to that of atom 1. At the highest image its neighbours are La at 2.44, La at 2.71, O at 2.78, O at 2.89, Cr at 2.96, O at 3.17 Å.

| Path (Å) | x | y | z | Energy (eV) |
| --- | --- | --- | --- | --- |
| 0.00 | 0.272 | 0.378 | 0.361 | 0.224 |
| 0.92 | 0.287 | 0.385 | 0.361 | 0.288 |
| 1.83 | 0.300 | 0.403 | 0.379 | 2.428 |
| 2.74 | 0.249 | 0.427 | 0.402 | 2.574 |
| 3.66 | 0.266 | 0.453 | 0.418 | 3.713 |
| 4.57 | 0.294 | 0.498 | 0.436 | 3.879 |
| 5.93 | 0.376 | 0.640 | 0.449 | 1.187 |
| 7.31 | 0.445 | 0.690 | 0.439 | 0.906 |
| 8.73 | 0.466 | 0.697 | 0.443 | 0.993 |

Hop 33 takes the ion from the site of atom 15 in cell [0 0 0] to that of atom 1. At the highest image its neighbours are O at 2.23, La at 2.76, O at 2.97, O at 3.12, La at 3.26, Cr at 3.30 Å.

| Path (Å) | x | y | z | Energy (eV) |
| --- | --- | --- | --- | --- |
| 0.00 | 0.472 | 0.458 | 0.702 | 0.225 |
| 0.86 | 0.425 | 0.486 | 0.681 | 0.383 |
| 1.73 | 0.358 | 0.510 | 0.616 | 3.681 |
| 2.61 | 0.313 | 0.502 | 0.549 | 3.914 |
| 3.39 | 0.267 | 0.527 | 0.503 | 3.891 |
| 4.17 | 0.368 | 0.588 | 0.489 | 3.902 |
| 4.95 | 0.400 | 0.643 | 0.503 | 3.167 |
| 5.72 | 0.441 | 0.689 | 0.479 | 0.326 |
| 6.49 | 0.472 | 0.702 | 0.458 | 0.225 |

Hop 35 takes the ion from the site of atom 13 in cell [0 0 0] to that of atom 1. At the highest image its neighbours are La at 2.25, O at 2.57, O at 2.92, O at 2.98, O at 3.22, Cr at 3.35 Å.

| Path (Å) | x | y | z | Energy (eV) |
| --- | --- | --- | --- | --- |
| 0.00 | 0.756 | 0.501 | 0.280 | 0.225 |
| 1.12 | 0.705 | 0.502 | 0.255 | 0.310 |
| 2.24 | 0.648 | 0.498 | 0.230 | 0.841 |
| 3.36 | 0.610 | 0.511 | 0.244 | 2.617 |
| 4.50 | 0.587 | 0.549 | 0.314 | 3.519 |
| 5.65 | 0.526 | 0.618 | 0.380 | 3.954 |
| 6.72 | 0.418 | 0.662 | 0.424 | 3.874 |
| 7.78 | 0.446 | 0.704 | 0.453 | 1.132 |
| 8.84 | 0.437 | 0.698 | 0.436 | 0.885 |

Hop 36 takes the ion from the site of atom 17 in cell [0 1 1] to that of atom 14. At the highest image its neighbours are Cr at 1.76, Cr at 1.76, O at 2.72, O at 2.72, O at 2.73, O at 2.73 Å.

| Path (Å) | x | y | z | Energy (eV) |
| --- | --- | --- | --- | --- |
| 0.00 | 0.891 | 1.009 | 1.010 | 3.845 |
| 2.48 | 0.921 | 1.015 | 1.013 | 0.554 |
| 4.95 | 0.905 | 1.014 | 1.005 | 0.502 |
| 7.45 | 0.766 | 0.993 | 0.946 | 1.384 |
| 9.89 | 0.765 | 0.997 | 0.952 | 1.010 |
| 12.28 | 0.783 | 1.000 | 0.946 | 1.282 |
| 14.66 | 0.762 | 0.983 | 0.884 | 1.941 |
| 17.02 | 0.638 | 0.821 | 0.837 | 2.239 |
| 19.36 | 0.463 | 0.752 | 0.752 | 0.859 |

Hop 37 takes the ion from the site of atom 4 in cell [0 −1 0] to that of atom 3. At the highest image its neighbours are Cr at 1.71, Cr at 2.39, O at 2.49, O at 2.62, La at 2.71, O at 2.76 Å. The tries that converged had saddles at 1.732, 1.716 and 1.743 eV.

| Path (Å) | x | y | z | Energy (eV) |
| --- | --- | --- | --- | --- |
| 0.00 | 0.874 | -0.066 | 0.625 | 0.885 |
| 1.92 | 0.837 | -0.052 | 0.617 | 0.798 |
| 3.82 | 0.753 | 0.007 | 0.581 | 0.976 |
| 5.72 | 0.618 | 0.069 | 0.527 | 1.716 |
| 7.25 | 0.552 | 0.087 | 0.496 | 1.184 |
| 8.77 | 0.542 | 0.106 | 0.493 | 1.315 |
| 10.30 | 0.594 | 0.169 | 0.502 | 1.337 |
| 11.83 | 0.693 | 0.238 | 0.504 | 0.491 |
| 13.34 | 0.772 | 0.290 | 0.495 | 0.372 |

Hop 38 takes the ion from the site of atom 16 in cell [1 1 0] to that of atom 4. At the highest image its neighbours are La at 2.20, O at 2.47, O at 2.55, O at 2.95, O at 2.97, O at 3.14 Å.

| Path (Å) | x | y | z | Energy (eV) |
| --- | --- | --- | --- | --- |
| 0.00 | 1.506 | 1.146 | 0.820 | 0.369 |
| 0.80 | 1.506 | 1.130 | 0.821 | 0.459 |
| 1.59 | 1.458 | 1.092 | 0.815 | 3.267 |
| 2.39 | 1.364 | 1.064 | 0.792 | 3.655 |
| 3.18 | 1.217 | 1.017 | 0.758 | 3.713 |
| 4.24 | 1.052 | 0.969 | 0.693 | 2.914 |
| 5.30 | 0.948 | 0.946 | 0.652 | 0.826 |
| 6.36 | 0.894 | 0.942 | 0.635 | 0.138 |
| 7.42 | 0.852 | 0.945 | 0.625 | 0.004 |

Hop 39 takes the ion from the site of atom 8 in cell [1 0 0] to that of atom 2. At the highest image its neighbours are Cr at 1.68, Cr at 2.02, O at 2.57, O at 2.64, O at 2.65, O at 2.66 Å. The tries that converged had saddles at 1.553 and 1.550 eV.

| Path (Å) | x | y | z | Energy (eV) |
| --- | --- | --- | --- | --- |
| 0.00 | 1.473 | 0.190 | 0.193 | 0.497 |
| 0.92 | 1.454 | 0.185 | 0.201 | 0.489 |
| 1.84 | 1.397 | 0.170 | 0.224 | 0.645 |
| 2.74 | 1.322 | 0.156 | 0.254 | 1.051 |
| 3.65 | 1.257 | 0.142 | 0.272 | 1.550 |
| 5.60 | 1.195 | 0.127 | 0.297 | 0.944 |
| 7.57 | 1.150 | 0.113 | 0.304 | 0.953 |
| 9.53 | 0.998 | 0.071 | 0.317 | 1.114 |
| 11.49 | 0.850 | 0.035 | 0.330 | 0.502 |

Hop 42 takes the ion from the site of atom 16 in cell [0 1 0] to that of atom 14. At the highest image its neighbours are Cr at 1.63, La at 2.49, O at 2.64, O at 2.67, O at 2.73, O at 2.80 Å.

| Path (Å) | x | y | z | Energy (eV) |
| --- | --- | --- | --- | --- |
| 0.00 | 0.513 | 1.134 | 0.809 | 3.848 |
| 1.41 | 0.513 | 1.087 | 0.779 | 3.230 |
| 2.83 | 0.515 | 1.077 | 0.766 | 0.371 |
| 4.26 | 0.544 | 1.100 | 0.777 | 0.261 |
| 5.72 | 0.513 | 1.072 | 0.771 | 0.390 |
| 7.17 | 0.463 | 1.000 | 0.781 | 0.717 |
| 8.63 | 0.472 | 0.885 | 0.812 | 1.253 |
| 10.08 | 0.469 | 0.800 | 0.789 | 0.884 |
| 11.53 | 0.453 | 0.751 | 0.760 | 0.000 |

Hop 43 takes the ion from the site of atom 17 in cell [0 1 1] to that of atom 4. At the highest image its neighbours are Cr at 2.01, Cr at 2.13, O at 2.32, O at 2.36, Cr at 2.58, O at 2.59 Å.

| Path (Å) | x | y | z | Energy (eV) |
| --- | --- | --- | --- | --- |
| 0.00 | 0.885 | 1.002 | 1.011 | 0.368 |
| 1.32 | 0.881 | 1.006 | 1.009 | 0.575 |
| 2.67 | 0.879 | 1.007 | 1.007 | 1.896 |
| 4.04 | 0.872 | 1.004 | 1.001 | 2.370 |
| 5.41 | 0.838 | 0.994 | 0.975 | 3.223 |
| 6.77 | 0.807 | 0.965 | 0.923 | 4.548 |
| 8.22 | 0.841 | 0.945 | 0.796 | 1.874 |
| 9.66 | 0.873 | 0.954 | 0.690 | 1.062 |
| 11.12 | 0.866 | 0.947 | 0.634 | 0.865 |

A hop's forward barrier is its saddle less its start, and its backward one the saddle less its end. The last column is the furthest that any other atom ends from where it began, which is large when the hop rearranges its surroundings.

| Hop | Length (Å) | Start (eV) | Saddle (eV) | End (eV) | Forward (eV) | Back (eV) | Steps | Others move (Å) |
| --- | --- | --- | --- | --- | --- | --- | --- | --- |
| 1 | 2.64 | 0.498 | 1.639 | 0.449 | 1.141 | 1.189 | 168 | 1.36 |
| 2 | 2.64 | 0.449 | 0.936 | 0.000 | 0.487 | 0.936 | 171 | 1.53 |
| 3 | 2.64 | did not converge |  |  |  |  |  |  |
| 4 | 2.66 | did not converge |  |  |  |  |  |  |
| 5 | 2.66 | 0.817 | 2.920 | 0.501 | 2.103 | 2.418 | 150 | 1.29 |
| 6 | 2.66 | 0.371 | 1.251 | 0.224 | 0.880 | 1.027 | 234 | 1.53 |
| 7 | 2.67 | 0.503 | 0.993 | 0.993 | 0.490 | 0.000 | 115 | 0.95 |
| 8 | 2.67 | 0.235 | ends merged | 0.225 |  |  |  | 0.11 |
| 9 | 2.70 | 0.885 | 0.993 | 0.993 | 0.109 | 0.000 | 234 | 0.82 |
| 10 | 2.72 | 0.454 | 3.062 | 0.861 | 2.608 | 2.201 | 285 | 1.96 |
| 11 | 2.73 | did not converge |  |  |  |  |  |  |
| 12 | 2.75 | 0.000 | 1.305 | 0.864 | 1.305 | 0.441 | 88 | 1.58 |
| 13 | 2.75 | 0.226 | 3.847 | 3.847 | 3.621 | 0.000 | 71 | 1.19 |
| 14 | 2.77 | 0.371 | 3.846 | 3.846 | 3.475 | 0.000 | 221 | 1.22 |
| 15 | 2.77 | 0.002 | 2.176 | 0.447 | 2.174 | 1.729 | 271 | 1.42 |
| 16 | 2.78 | 0.447 | 2.030 | 0.237 | 1.583 | 1.793 | 331 | 2.39 |
| 17 | 2.78 | 0.496 | 1.394 | 0.858 | 0.898 | 0.536 | 223 | 1.99 |
| 18 | 2.82 | 0.504 | 1.124 | 0.504 | 0.621 | 0.621 | 102 | 1.26 |
| 19 | 2.82 | 0.372 | 1.007 | 0.237 | 0.635 | 0.770 | 156 | 2.36 |
| 20 | 2.82 | 0.498 | 1.398 | 0.238 | 0.900 | 1.160 | 397 | 2.33 |
| 21 | 2.83 | 0.886 | 3.126 | 0.884 | 2.241 | 2.242 | 95 | 1.30 |
| 22 | 2.86 | 0.453 | 2.370 | 0.226 | 1.917 | 2.144 | 180 | 1.47 |
| 23 | 2.87 | did not converge |  |  |  |  |  |  |
| 24 | 2.88 | 0.504 | 2.990 | 0.995 | 2.486 | 1.996 | 290 | 1.45 |
| 25 | 2.92 | 0.446 | 2.600 | 0.885 | 2.153 | 1.715 | 193 | 1.46 |
| 26 | 2.93 | 0.374 | 0.659 | 0.448 | 0.284 | 0.210 | 272 | 1.36 |
| 27 | 2.95 | 0.498 | 0.981 | 0.372 | 0.483 | 0.608 | 91 | 1.31 |
| 28 | 2.97 | 0.502 | 1.538 | 0.857 | 1.037 | 0.681 | 84 | 1.53 |
| 29 | 2.98 | 0.498 | 1.507 | 0.885 | 1.009 | 0.622 | 218 | 2.11 |
| 30 | 2.99 | 0.224 | 3.276 | 0.002 | 3.051 | 3.274 | 101 | 1.14 |
| 31 | 3.04 | 0.237 | 1.358 | 0.885 | 1.121 | 0.473 | 187 | 2.39 |
| 32 | 3.06 | 0.224 | 3.879 | 0.993 | 3.654 | 2.885 | 267 | 1.20 |
| 33 | 3.17 | 0.225 | 3.914 | 0.225 | 3.689 | 3.688 | 211 | 1.10 |
| 34 | 3.21 | did not converge |  |  |  |  |  |  |
| 35 | 3.29 | 0.225 | 3.954 | 0.885 | 3.729 | 3.069 | 278 | 1.20 |
| 36 | 3.29 | 3.845 | 3.845 | 0.859 | 0.000 | 2.986 | 352 | 1.95 |
| 37 | 3.32 | 0.885 | 1.716 | 0.372 | 0.831 | 1.344 | 313 | 1.55 |
| 38 | 3.34 | 0.369 | 3.713 | 0.004 | 3.344 | 3.708 | 154 | 1.31 |
| 39 | 3.37 | 0.497 | 1.550 | 0.502 | 1.054 | 1.048 | 251 | 1.50 |
| 40 | 3.40 | did not converge |  |  |  |  |  |  |
| 41 | 3.41 | did not converge |  |  |  |  |  |  |
| 42 | 3.44 | 3.848 | 3.848 | 0.000 | 0.000 | 3.847 | 254 | 1.08 |
| 43 | 3.45 | 0.368 | 4.548 | 0.865 | 4.179 | 3.683 | 398 | 1.96 |
| 44 | 3.54 | did not converge |  |  |  |  |  |  |
| 45 | 3.55 | did not converge |  |  |  |  |  |  |
| 46 | 3.58 | did not converge |  |  |  |  |  |  |

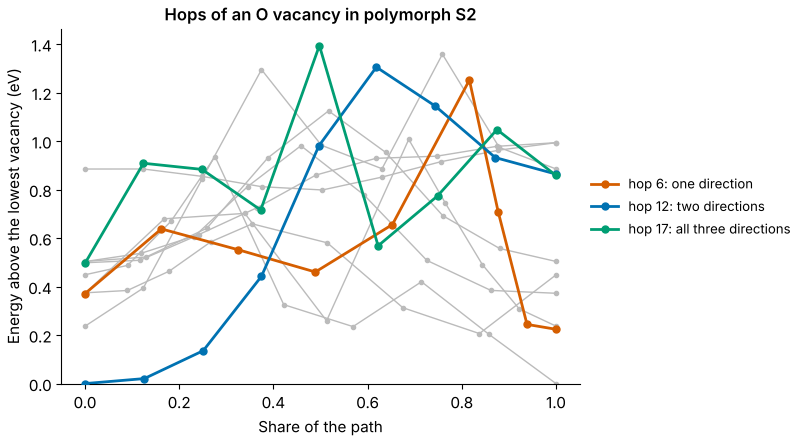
The energy along the ten lowest hops of an O vacancy in polymorph S2, and 1 more that opens a way across, with a point for each image of the band. Those whose ends merged are left out. The coloured ones are those that first open a way across the crystal.

The ends also give a vacancy's energy on each kind of site. Where the lowest and highest differ, the vacancy can relax in more than one way.

| Atoms | Lowest end (eV) | Highest end (eV) |
| --- | --- | --- |
| 7 and 16 | 0.000 | 0.004 |
| 1 and 15 | 0.224 | 0.226 |
| 9 and 11 | 0.235 | 0.238 |
| 4 and 5 | 0.368 | 0.374 |
| 10 and 12 | 0.446 | 0.454 |
| 2 and 6 | 0.496 | 0.504 |
| 8 | 0.501 | 0.504 |
| 3 and 13 | 0.817 | 0.886 |
| 17 | 0.857 | 0.865 |
| 18 | 0.993 | 0.995 |
| 14 | 3.845 | 3.848 |

An easy hop may only rattle a vacancy between two sites. So the hops and their copies under the symmetry were added in order of their saddles, until they joined a site to its own image in another cell. That saddle, measured from the lowest vacancy, is the barrier to crossing the crystal.

| Crosses | Barrier (eV) | Set by hop |
| --- | --- | --- |
| along [1 0 0] | 1.251 | 6 |
| within the (0 1 1) planes | 1.305 | 12 |
| in all three directions | 1.394 | 17 |

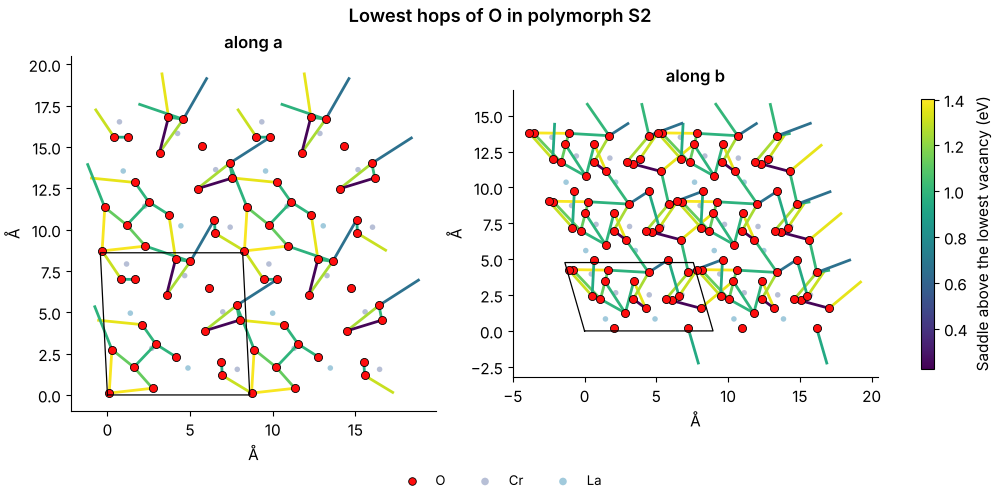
The O sites of polymorph S2 (outlined) and the hops between them whose saddles lie at most 1.39 eV above the lowest vacancy, drawn as straight lines and coloured by that height. They cross the crystal in all three directions. The black outline is the smallest cell (a, b, c = 5.15, 8.95, 8.95 Å; α, β, γ = 88°, 106°, 106°), whose axes needn't be the conventional cell's. Hops that overlap in projection may lie at different depths. Some lines join two sites that share one split vacancy.

A vacancy's strain and charge reach its images, so the limiting hops were found again in 4×3×2 cells (600 sites, 17.2 Å wide). The largest of the changes in a hop's forward barrier, its backward barrier and its saddle's height above the band's lowest point is taken as the error, or 0.01 eV if it's less.

| Hop | The band's energies in the larger box (eV) | Forward and back there (eV) | In the first box (eV) |
| --- | --- | --- | --- |
| 6 | 0.000, 0.071, 0.186, 1.103, 1.261, 1.082, -0.155, -0.325, -0.314 | 1.261, 1.575 | 0.880, 1.027 |
| 12 | 0.000, 0.016, 0.130, 0.455, 1.016, 1.391, 1.186, 0.950, 0.859 | 1.391, 0.532 | 1.305, 0.441 |
| 17 | 0.000, 0.078, 0.555, 2.299, 3.017, 2.606, 1.505, 0.995, 0.853 | 3.017, 2.164 | 0.898, 0.536 |

In hops 6 and 17 the difference between the ends, or the band's dip below its start, changes by over 0.1 eV, so the vacancy relaxed differently in the larger box.

An O vacancy crosses the crystal along [1 0 0] over 1.25 ± 0.56 eV, within the (0 1 1) planes over 1.30 ± 0.09 eV and in all three directions over 1.39 ± 2.12 eV. The error is the change in the limiting hop's own barrier in a larger box,
  though a way in more directions may need an earlier row's hop too, and share its error. It leaves out any change in that hop's height above the lowest vacancy, and the potential's own error. Of the 46 bands, 10 did not converge and are left out, so an easier way may exist.

With no vacancies put in, the molecular dynamics of the perfect crystal resolved a D for O at 775 and 1000 K (only as an upper limit at 775 and 1000 K). At 1000 K it was at most 1.4 × 10⁻⁶ cm²/s, with 90 of 216 atoms beyond 2 Å and 0 beyond 6 Å. Of the other atoms 1% went beyond 2 Å.

## Hops of an La vacancy

Taking out one La ion leaves a cell of charge -3, by the nominal charges, and that was given to the potential. The box was 3×2×2 cells, with 300 sites and a width of 14.3 Å. All energies are differences at one charge. In Cm the cell's 2 La sites are of 1 kind, with 2 distinct hops of up to 6.5 Å. All were calculated. A longer hop, or a way through another element's sites, can be easier, so the barriers below are upper bounds in that respect.

For each hop both ends were relaxed, and a band of seven images between them was relaxed with its highest image climbing to the saddle, until no nudged force was over 0.03 eV/Å. Each band follows, with the moving ion's fractional coordinates. Energies are measured from the lowest point of all the bands, which is the vacancy's lowest form and can lie between two sites. A band can settle on a ridge or fail to converge, so those that failed, and those within 0.25 eV of the highest crossing, were tried twice more from other starts. The lowest is kept.

Hop 1 takes the ion from the site of atom 25 in cell [0 0 0] to that of atom 24. At the highest image its neighbours are O at 2.12, O at 2.49, O at 2.49, O at 2.52, O at 2.52, O at 2.82 Å.

| Path (Å) | x | y | z | Energy (eV) |
| --- | --- | --- | --- | --- |
| 0.00 | 0.187 | 0.570 | 0.196 | 0.000 |
| 1.18 | 0.152 | 0.564 | 0.219 | 0.300 |
| 2.35 | 0.107 | 0.546 | 0.317 | 1.930 |
| 3.54 | 0.097 | 0.536 | 0.432 | 2.132 |
| 4.72 | 0.104 | 0.493 | 0.490 | 2.339 |
| 5.89 | 0.097 | 0.436 | 0.535 | 2.149 |
| 7.08 | 0.107 | 0.322 | 0.545 | 1.972 |
| 8.28 | 0.151 | 0.221 | 0.564 | 0.316 |
| 9.47 | 0.189 | 0.197 | 0.570 | 0.000 |

Hop 2 takes the ion from the site of atom 24 in cell [−1 0 0] to that of atom 24. At the highest image its neighbours are O at 2.42, O at 2.45, O at 2.46, O at 2.47, O at 2.48, O at 2.52 Å. The tries that converged had saddles at 2.078, 2.079 and 2.079 eV.

| Path (Å) | x | y | z | Energy (eV) |
| --- | --- | --- | --- | --- |
| 0.00 | -0.802 | 0.192 | 0.571 | 0.002 |
| 1.34 | -0.807 | 0.188 | 0.578 | 0.205 |
| 2.68 | -0.769 | 0.175 | 0.583 | 0.815 |
| 4.00 | -0.557 | 0.165 | 0.590 | 1.842 |
| 5.32 | -0.388 | 0.173 | 0.600 | 2.078 |
| 6.70 | -0.222 | 0.155 | 0.569 | 1.596 |
| 8.09 | 0.001 | 0.198 | 0.559 | 0.644 |
| 9.48 | 0.130 | 0.192 | 0.576 | 0.126 |
| 10.87 | 0.167 | 0.190 | 0.576 | 0.005 |

A hop's forward barrier is its saddle less its start, and its backward one the saddle less its end. The last column is the furthest that any other atom ends from where it began, which is large when the hop rearranges its surroundings.

| Hop | Length (Å) | Start (eV) | Saddle (eV) | End (eV) | Forward (eV) | Back (eV) | Steps | Others move (Å) |
| --- | --- | --- | --- | --- | --- | --- | --- | --- |
| 1 | 4.81 | 0.000 | 2.339 | 0.000 | 2.339 | 2.339 | 142 | 0.65 |
| 2 | 5.15 | 0.002 | 2.078 | 0.005 | 2.076 | 2.073 | 218 | 0.64 |

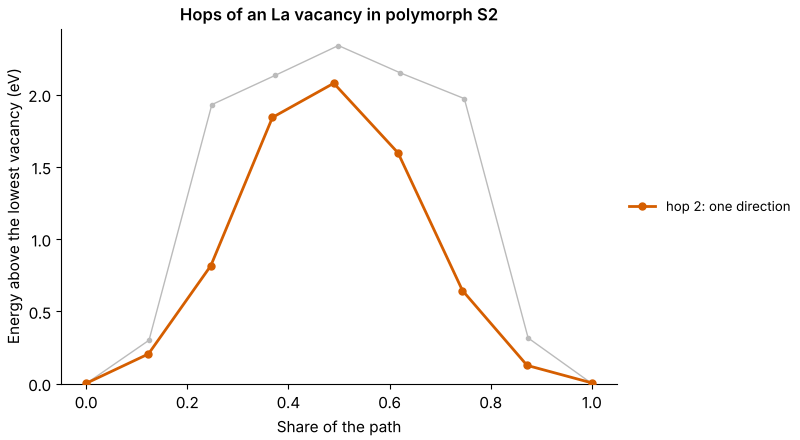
The energy along 2 hops of an La vacancy in polymorph S2, with a point for each image of the band. The coloured ones are those that first open a way across the crystal.

The ends also give a vacancy's energy on each kind of site. Where the lowest and highest differ, the vacancy can relax in more than one way.

| Atoms | Lowest end (eV) | Highest end (eV) |
| --- | --- | --- |
| 24 and 25 | 0.000 | 0.005 |

An easy hop may only rattle a vacancy between two sites. So the hops and their copies under the symmetry were added in order of their saddles, until they joined a site to its own image in another cell. That saddle, measured from the lowest vacancy, is the barrier to crossing the crystal.

| Crosses | Barrier (eV) | Set by hop |
| --- | --- | --- |
| along [1 0 0] | 2.078 | 2 |

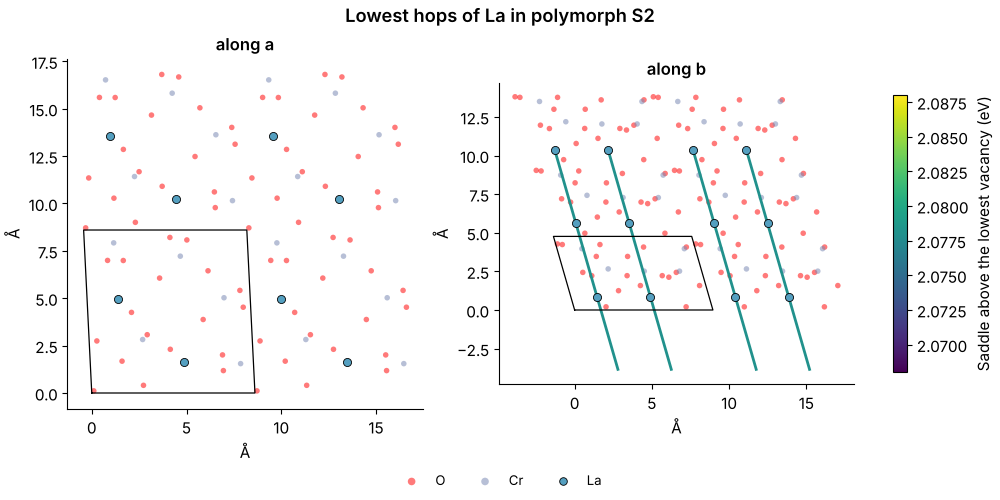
The La sites of polymorph S2 (outlined) and the hops between them whose saddles lie at most 2.08 eV above the lowest vacancy, drawn as straight lines and coloured by that height. They cross the crystal along [1 0 0]. The black outline is the smallest cell (a, b, c = 5.15, 8.95, 8.95 Å; α, β, γ = 88°, 106°, 106°), whose axes needn't be the conventional cell's. Hops that overlap in projection may lie at different depths.

A vacancy's strain and charge reach its images, so the limiting hop was found again in 4×3×2 cells (600 sites, 17.2 Å wide). The largest of the changes in a hop's forward barrier, its backward barrier and its saddle's height above the band's lowest point is taken as the error, or 0.01 eV if it's less.

| Hop | The band's energies in the larger box (eV) | Forward and back there (eV) | In the first box (eV) |
| --- | --- | --- | --- |
| 2 | 0.000, 0.287, 1.485, 2.256, 1.888, 1.444, 0.618, 0.135, -0.002 | 2.256, 2.258 | 2.076, 2.073 |

An La vacancy crosses the crystal along [1 0 0] over 2.08 ± 0.18 eV. The error is the change in the limiting hop's own barrier in a larger box,
  though a way in more directions may need an earlier row's hop too, and share its error. It leaves out any change in that hop's height above the lowest vacancy, and the potential's own error. No chain of the hops tried crosses it in another direction.

With no vacancies put in, no diffusion of La through the framework was resolved in 40 ps at up to 1250 K.

No run with vacancies was made.

In the bands of O the potential warned, for 97% of the configurations, that its answers are less reliable.
